# Photoelasticity: Sc3Si2As3F32, polymorph S1

The nominal charges in Sc3Si2As3F32 are Sc +3, Si +4, As +5 and F -1.

The modes are from r²SCAN+rVV10, and the response to a field from r²SCAN, in our DFT code.

A strain changes the refractive indices. The photoelastic tensor p is the slope of the inverse of ε∞ against the strain.

The relaxed cell was strained in each of the six ways, in both senses, with the atoms held at their fractional places. The stress in GPa, positive in tension, and the forces in eV/Å are from r²SCAN+rVV10 on a mesh of 4×4×3 k-points. ε∞ is from r²SCAN on a mesh of 3×3×2. Shears are engineering strains, and tensors are listed as xx, yy, zz, yz, xz and xy. Our DFT code returned:

```
strain xx +1%
stress 2.2468 0.6370 0.5425 0.0694 0.0054 -0.1911
ε∞ 2.002924 1.991738 1.922389 0.001240 -0.000261 -0.010727
F1 0.03461 0.04958 -0.00255
F2 -0.37739 0.20581 0.02118
F3 -0.11112 0.01242 -0.08393
F4 0.08388 -0.01112 0.08210
F5 0.09127 0.00536 0.02837
F6 -0.00091 0.02005 -0.01473
F7 -0.04367 -0.02395 0.01859
F8 0.05541 0.03008 -0.02810
F9 0.18882 -0.04999 -0.08141
F10 0.01821 -0.02131 -0.03410
F11 -0.26933 0.05437 0.13217
F12 -0.04486 -0.05515 0.00339
F13 0.05306 -0.01232 0.04964
F14 0.38316 0.20789 0.02174
F15 0.00001 -0.01212 0.00747
F16 -0.01287 -0.01792 -0.00903
F17 -0.38728 0.19750 0.01803
F18 -0.01164 -0.02256 0.01355
F19 0.07035 0.03477 0.00172
F20 0.01031 -0.00870 -0.06653
F21 -0.04871 0.02051 0.09241
F22 0.03190 -0.06009 -0.06825
F23 -0.02768 -0.01572 -0.00899
F24 0.42493 -0.10624 -0.01917
F25 -0.38668 0.09735 -0.05716
F26 0.03759 0.03944 0.03597
F27 -0.05416 -0.03654 0.04740
F28 0.29997 0.16305 0.11235
F29 0.26646 -0.03829 -0.15000
F30 -0.11244 -0.00637 0.02792
F31 -0.22639 0.01441 -0.15833
F32 -0.03051 -0.05237 -0.00073
Si1 -0.00840 -0.37227 -0.02672
Si2 0.07648 -0.30260 -0.10712
Sc1 0.02580 0.08106 -0.01628
Sc2 0.02809 0.09303 0.06383
Sc3 0.00446 -0.10758 0.02324
As1 0.00521 0.01678 -0.10792
As2 -0.00680 -0.00125 0.19314
As3 -0.02913 -0.00902 0.04685

strain xx -1%
stress -2.4098 -0.6966 -0.5919 -0.0726 -0.0027 0.2141
ε∞ 1.996072 1.997473 1.926558 0.000574 -0.000338 -0.010523
F1 -0.03598 -0.05414 0.00354
F2 0.39940 -0.22173 -0.02301
F3 0.11639 -0.01452 0.08998
F4 -0.08315 0.01109 -0.08911
F5 -0.09708 -0.00503 -0.03296
F6 0.00082 -0.01975 0.01472
F7 0.04513 0.02658 -0.01916
F8 -0.05718 -0.03059 0.02931
F9 -0.20501 0.05595 0.08956
F10 -0.01784 0.02130 0.03375
F11 0.28666 -0.05972 -0.14552
F12 0.04534 0.05910 -0.00523
F13 -0.05727 0.01423 -0.05377
F14 -0.40331 -0.22313 -0.02347
F15 -0.00005 0.01051 -0.00659
F16 0.01333 0.01713 0.00627
F17 0.41045 -0.21497 -0.01834
F18 0.01145 0.02003 -0.01255
F19 -0.07195 -0.03694 -0.00164
F20 -0.00882 0.00814 0.06887
F21 0.05638 -0.02273 -0.10279
F22 -0.04080 0.06523 0.07526
F23 0.02876 0.01756 0.01019
F24 -0.46362 0.12031 0.02134
F25 0.42040 -0.10910 0.06439
F26 -0.03915 -0.04235 -0.03933
F27 0.05660 0.03968 -0.05087
F28 -0.31262 -0.17279 -0.11886
F29 -0.28339 0.04251 0.16421
F30 0.12192 0.00592 -0.03344
F31 0.23837 -0.01638 0.17076
F32 0.03169 0.05646 0.00136
Si1 0.00721 0.40563 0.03192
Si2 -0.08723 0.33007 0.11428
Sc1 -0.02455 -0.09356 0.02176
Sc2 -0.03585 -0.09389 -0.06272
Sc3 -0.00223 0.11578 -0.02359
As1 -0.00475 -0.01931 0.11628
As2 0.00817 0.00150 -0.21134
As3 0.03331 0.00593 -0.05349

strain yy +1%
stress 0.6407 2.2295 0.5669 -0.0735 -0.0077 0.2063
ε∞ 1.996312 1.998623 1.921795 0.000771 -0.000328 -0.010517
F1 0.05763 0.48432 0.02794
F2 -0.15290 0.14568 0.00382
F3 -0.01986 0.03261 -0.03275
F4 0.00348 0.00207 0.03303
F5 0.03190 -0.00695 0.03407
F6 -0.01343 -0.03878 -0.07992
F7 -0.03968 0.03004 0.07289
F8 0.00850 0.07632 -0.01781
F9 0.03371 -0.04844 -0.02980
F10 0.01009 -0.02042 -0.04618
F11 -0.04599 0.04940 0.03641
F12 -0.04894 -0.28490 -0.00280
F13 0.00658 0.06253 0.04744
F14 0.15365 0.16019 0.00876
F15 0.00061 -0.27044 0.20914
F16 -0.00075 -0.11173 -0.07821
F17 -0.14543 0.13382 0.00790
F18 -0.03761 -0.36576 0.19944
F19 0.09385 0.32149 -0.01452
F20 0.00949 0.03625 -0.05254
F21 0.02319 -0.02184 0.03715
F22 -0.02656 -0.04339 -0.01806
F23 -0.01505 -0.10743 -0.02748
F24 0.07712 -0.08503 0.00254
F25 -0.07257 0.07741 -0.00553
F26 0.05105 0.27821 0.15349
F27 -0.05218 -0.19664 0.13582
F28 0.13425 0.14398 0.06010
F29 0.02810 -0.02319 -0.02745
F30 -0.02159 0.02642 0.00335
F31 -0.02197 0.00566 -0.02250
F32 -0.05118 -0.47185 0.05751
Si1 0.01038 0.04149 -0.13935
Si2 0.04230 0.10002 -0.22269
Sc1 0.06341 -0.11332 -0.03914
Sc2 -0.02353 0.01901 0.03416
Sc3 0.00715 0.04054 -0.03944
As1 -0.02981 -0.02642 -0.00631
As2 -0.02195 -0.00219 -0.09741
As3 -0.00545 -0.02877 -0.16508

strain yy -1%
stress -0.6925 -2.3980 -0.6180 0.0836 0.0084 -0.2375
ε∞ 2.002504 1.990782 1.927138 0.001052 -0.000257 -0.010682
F1 -0.06624 -0.53414 -0.03026
F2 0.15637 -0.14692 -0.00378
F3 0.02223 -0.03470 0.03752
F4 -0.00388 -0.00327 -0.03742
F5 -0.03356 0.00712 -0.03742
F6 0.01465 0.04432 0.08953
F7 0.04179 -0.03565 -0.08106
F8 -0.00945 -0.08038 0.01966
F9 -0.03585 0.05149 0.03028
F10 -0.01016 0.02026 0.04551
F11 0.04956 -0.05116 -0.04056
F12 0.05751 0.31574 0.00160
F13 -0.00564 -0.06679 -0.05007
F14 -0.15679 -0.16249 -0.00877
F15 -0.00076 0.27841 -0.22011
F16 0.00070 0.11352 0.07613
F17 0.14953 -0.13663 -0.00658
F18 0.04008 0.38523 -0.21449
F19 -0.10506 -0.34820 0.01499
F20 -0.00776 -0.04113 0.05590
F21 -0.02341 0.02368 -0.03926
F22 0.02725 0.04409 0.01781
F23 0.01702 0.11529 0.03179
F24 -0.08212 0.08818 -0.00253
F25 0.07736 -0.07950 0.00583
F26 -0.05659 -0.29488 -0.16678
F27 0.05664 0.20607 -0.14463
F28 -0.13715 -0.14593 -0.06020
F29 -0.03147 0.02454 0.03078
F30 0.02447 -0.02793 -0.00525
F31 0.02510 -0.00630 0.02592
F32 0.05850 0.51857 -0.06381
Si1 -0.01038 -0.04420 0.15217
Si2 -0.04683 -0.11455 0.23813
Sc1 -0.06611 0.11307 0.04155
Sc2 0.02002 -0.00969 -0.03770
Sc3 -0.00770 -0.04566 0.04188
As1 0.02872 0.02493 0.00925
As2 0.02225 0.00489 0.10538
As3 0.00711 0.03075 0.17909

strain zz +1%
stress 0.5423 0.5670 2.0663 0.0203 0.0176 -0.0484
ε∞ 1.996325 1.991057 1.926664 0.000738 -0.000064 -0.010717
F1 0.00473 0.02893 0.00205
F2 -0.02303 0.01375 0.01604
F3 -0.14392 0.04767 -0.40393
F4 0.04044 -0.01328 0.28867
F5 0.02471 0.02001 -0.02648
F6 0.00192 0.00708 -0.04059
F7 -0.01147 0.00860 0.03175
F8 0.04659 0.00563 0.01506
F9 0.06247 -0.02781 -0.16887
F10 0.09195 -0.11672 -0.53675
F11 -0.10476 0.03470 0.14174
F12 -0.00418 -0.01675 0.00396
F13 0.02691 0.03135 0.17871
F14 0.01630 0.01585 0.01317
F15 -0.00270 -0.19385 0.24417
F16 -0.00309 -0.14979 -0.36300
F17 -0.01130 0.00920 0.02826
F18 -0.02495 -0.14665 0.13768
F19 0.00380 0.02011 -0.00675
F20 0.01218 0.00263 -0.19696
F21 0.01533 -0.00183 0.04324
F22 0.00038 -0.01073 -0.02933
F23 -0.00756 -0.02760 -0.00952
F24 0.02885 -0.01572 -0.00251
F25 -0.04102 0.01247 -0.02339
F26 0.03821 0.12612 0.17865
F27 -0.06716 -0.13940 0.23912
F28 0.05912 0.05105 0.06401
F29 0.13491 -0.02420 -0.16814
F30 -0.01917 0.00085 -0.01939
F31 -0.15029 0.01608 -0.23851
F32 -0.00554 -0.03972 0.01154
Si1 0.01243 0.31195 0.13646
Si2 -0.11894 0.19864 0.30257
Sc1 -0.01928 -0.05681 0.07989
Sc2 -0.06756 -0.01150 -0.07189
Sc3 0.01922 0.02001 -0.00403
As1 0.10862 -0.03754 0.13820
As2 0.02933 0.00895 0.08317
As3 0.04747 0.03825 -0.06803

strain zz -1%
stress -0.5921 -0.6179 -2.2156 -0.0226 -0.0231 0.0519
ε∞ 2.002522 1.998144 1.922456 0.001080 -0.000514 -0.010532
F1 -0.00578 -0.03246 -0.00117
F2 0.02271 -0.01248 -0.01637
F3 0.16049 -0.05317 0.43670
F4 -0.04899 0.01436 -0.31025
F5 -0.02575 -0.02339 0.03167
F6 -0.00240 -0.00705 0.04193
F7 0.01141 -0.00810 -0.03190
F8 -0.05171 -0.00402 -0.02128
F9 -0.06441 0.02923 0.17596
F10 -0.10160 0.12882 0.58146
F11 0.11190 -0.03702 -0.14941
F12 0.00560 0.02104 -0.00634
F13 -0.02648 -0.03555 -0.18645
F14 -0.01527 -0.01510 -0.01335
F15 0.00283 0.20253 -0.25232
F16 0.00336 0.16360 0.38600
F17 0.01032 -0.00978 -0.02843
F18 0.02568 0.15045 -0.13872
F19 -0.00429 -0.02184 0.00610
F20 -0.01397 -0.00115 0.20548
F21 -0.01538 0.00190 -0.04379
F22 -0.00056 0.01078 0.02930
F23 0.00701 0.02796 0.00544
F24 -0.03184 0.01729 0.00277
F25 0.04468 -0.01360 0.02418
F26 -0.04053 -0.13378 -0.18772
F27 0.07244 0.15002 -0.25201
F28 -0.05857 -0.05139 -0.06289
F29 -0.14347 0.02571 0.17645
F30 0.01889 0.00033 0.02482
F31 0.16234 -0.01807 0.25286
F32 0.00592 0.04304 -0.01027
Si1 -0.01315 -0.33389 -0.15478
Si2 0.12746 -0.21339 -0.34508
Sc1 0.02334 0.05689 -0.08594
Sc2 0.07131 0.01653 0.07878
Sc3 -0.02081 -0.02379 0.00322
As1 -0.12120 0.04024 -0.14668
As2 -0.03220 -0.00836 -0.08715
As3 -0.04939 -0.04336 0.06917

strain yz +2%
stress 0.1231 -0.2018 0.0005 1.4132 -0.0528 -0.0230
ε∞ 2.000355 1.994496 1.924900 0.006530 0.000814 -0.010884
F1 0.00641 0.04577 0.14129
F2 -0.03485 0.03162 0.04896
F3 0.04121 -0.13586 0.12145
F4 -0.02890 0.14137 -0.03795
F5 -0.00182 0.08635 0.01428
F6 -0.02591 -0.14872 0.02446
F7 0.03443 0.14204 0.02350
F8 -0.02835 -0.08164 0.04445
F9 0.03444 -0.08941 -0.06256
F10 0.03623 -0.14882 -0.25062
F11 -0.07471 0.11138 0.09114
F12 0.01670 0.00551 -0.09283
F13 -0.03952 0.05985 0.05007
F14 0.03686 0.03796 0.05812
F15 -0.00666 0.48106 -0.44231
F16 0.00383 -0.17648 -0.28108
F17 -0.04204 0.00961 0.05074
F18 0.04659 0.45598 -0.33497
F19 0.00242 -0.01960 0.10786
F20 0.03418 -0.05960 0.00855
F21 -0.05089 0.07787 -0.00078
F22 0.02774 -0.02361 -0.02252
F23 -0.01189 -0.09824 -0.07682
F24 0.00650 -0.00100 -0.06281
F25 0.04331 -0.03099 0.05201
F26 0.07835 0.34259 0.29459
F27 0.11400 0.34089 -0.34817
F28 0.14556 0.12657 0.13524
F29 0.04635 -0.10226 -0.06218
F30 -0.00651 0.04334 -0.00367
F31 0.03608 -0.10534 0.03857
F32 0.01195 0.11773 -0.16359
Si1 -0.00054 -0.37492 0.62983
Si2 -0.19068 -0.44105 0.38942
Sc1 0.07452 -0.07112 -0.04569
Sc2 -0.07668 0.03419 -0.11093
Sc3 -0.01203 -0.07409 0.06558
As1 0.01039 -0.03649 -0.12351
As2 -0.06527 -0.15560 0.03688
As3 -0.19086 -0.31681 0.09600

strain yz -2%
stress -0.1610 0.1124 -0.0850 -1.4024 0.0517 0.0123
ε∞ 1.998605 1.994855 1.924239 -0.004746 -0.001399 -0.010313
F1 -0.00620 -0.05493 -0.13784
F2 0.03430 -0.03202 -0.05110
F3 -0.03576 0.13286 -0.11327
F4 0.02454 -0.13658 0.03032
F5 -0.00158 -0.08596 -0.01499
F6 0.02484 0.14722 -0.02178
F7 -0.03524 -0.14586 -0.02559
F8 0.02415 0.07155 -0.04004
F9 -0.03732 0.08908 0.06324
F10 -0.03867 0.14710 0.26295
F11 0.08104 -0.11281 -0.09473
F12 -0.01626 0.00042 0.08891
F13 0.04263 -0.07134 -0.06353
F14 -0.03631 -0.03826 -0.05974
F15 0.00660 -0.43831 0.40714
F16 -0.00329 0.19071 0.30586
F17 0.04184 -0.00939 -0.05122
F18 -0.04153 -0.41898 0.31463
F19 -0.00141 0.01759 -0.10619
F20 -0.03678 0.05932 -0.00311
F21 0.04791 -0.07696 0.00027
F22 -0.02758 0.02451 0.02205
F23 0.01525 0.11150 0.08069
F24 -0.01066 0.00665 0.06092
F25 -0.03824 0.02626 -0.05075
F26 -0.08914 -0.37778 -0.32001
F27 -0.10066 -0.31148 0.31661
F28 -0.15101 -0.12887 -0.13735
F29 -0.05247 0.10130 0.06555
F30 0.00986 -0.04511 0.00683
F31 -0.03112 0.10389 -0.03468
F32 -0.01070 -0.10605 0.16507
Si1 0.00065 0.32081 -0.61394
Si2 0.19338 0.40874 -0.37637
Sc1 -0.08241 0.08609 0.05739
Sc2 0.08695 -0.02974 0.11970
Sc3 0.01475 0.07534 -0.05747
As1 -0.01557 0.03297 0.12592
As2 0.06546 0.15356 -0.04643
As3 0.18575 0.31290 -0.07393

strain xz +2%
stress -0.0350 -0.0344 -0.0016 -0.0546 1.2824 0.1356
ε∞ 1.999352 1.994433 1.924520 0.001977 0.005877 -0.010016
F1 -0.00139 0.01023 0.02403
F2 0.03561 -0.02756 -0.07345
F3 -0.23265 0.03250 -0.32552
F4 0.17580 -0.03511 0.12330
F5 0.09357 0.01482 0.05757
F6 -0.02261 -0.00863 0.00794
F7 0.03196 0.01852 -0.01858
F8 -0.08712 -0.00607 0.07044
F9 -0.15387 0.03061 0.16139
F10 -0.10535 0.04118 0.19906
F11 0.30049 -0.08069 -0.27908
F12 0.01795 0.04102 -0.02287
F13 0.05626 -0.02444 0.06311
F14 0.05811 0.02847 0.07130
F15 0.05540 -0.01057 -0.00115
F16 -0.04254 0.00668 0.01008
F17 0.04479 -0.03814 -0.07034
F18 0.05208 0.04494 -0.06594
F19 -0.01203 -0.02251 0.02765
F20 -0.09545 0.06476 0.03270
F21 0.14425 -0.03510 0.02839
F22 -0.12712 -0.00207 0.02340
F23 -0.07444 -0.01254 -0.02651
F24 -0.04809 0.01917 0.12456
F25 -0.09991 0.03319 -0.15469
F26 0.11717 0.08138 0.08470
F27 0.15131 0.11273 -0.16170
F28 0.25090 0.14860 0.14935
F29 -0.37147 0.04923 0.31749
F30 0.12259 -0.00625 -0.05724
F31 -0.35231 0.03047 -0.34140
F32 0.01231 0.01259 -0.02402
Si1 -0.07053 0.00632 -0.00158
Si2 -0.23841 -0.19979 -0.21786
Sc1 -0.02809 0.04323 -0.17425
Sc2 0.09466 -0.07821 -0.16475
Sc3 0.07835 -0.01087 0.08837
As1 -0.17511 0.02783 0.31358
As2 0.37368 -0.08281 0.06851
As3 0.07131 -0.21714 0.13398

strain xz -2%
stress -0.0511 -0.0023 -0.0834 0.0505 -1.2851 -0.1267
ε∞ 1.999621 1.994837 1.924562 -0.000168 -0.006436 -0.011222
F1 -0.00066 -0.01635 -0.02256
F2 -0.04012 0.02741 0.07403
F3 0.24716 -0.03673 0.35943
F4 -0.19043 0.03733 -0.15003
F5 -0.10662 -0.01567 -0.06914
F6 0.02123 0.00715 -0.00825
F7 -0.03002 -0.01669 0.01706
F8 0.08210 0.00285 -0.06913
F9 0.14214 -0.02477 -0.15043
F10 0.10586 -0.03761 -0.19407
F11 -0.26974 0.07030 0.25766
F12 -0.01624 -0.03796 0.02438
F13 -0.05613 0.02537 -0.06663
F14 -0.05520 -0.02852 -0.07208
F15 -0.05450 0.00749 0.00410
F16 0.04533 -0.00567 -0.01707
F17 -0.04655 0.03625 0.06962
F18 -0.05299 -0.04790 0.06933
F19 0.00971 0.02094 -0.02984
F20 0.08977 -0.06132 -0.02097
F21 -0.14929 0.03440 -0.03295
F22 0.12074 0.00256 -0.02297
F23 0.07683 0.01502 0.02708
F24 0.04015 -0.01921 -0.12551
F25 0.11268 -0.03429 0.15562
F26 -0.12093 -0.08837 -0.08958
F27 -0.14712 -0.10228 0.15376
F28 -0.25986 -0.15853 -0.15133
F29 0.33494 -0.04213 -0.29086
F30 -0.10670 0.00603 0.05031
F31 0.38849 -0.03450 0.37854
F32 -0.00947 -0.00663 0.02519
Si1 0.07192 -0.00244 0.00388
Si2 0.25002 0.20981 0.21356
Sc1 0.03611 -0.04481 0.16567
Sc2 -0.09498 0.07121 0.15553
Sc3 -0.07404 0.01378 -0.09229
As1 0.16463 -0.02322 -0.30655
As2 -0.38198 0.08334 -0.09666
As3 -0.07633 0.21439 -0.12584

strain xy +2%
stress -0.4576 0.4056 -0.1199 -0.0221 0.1303 1.5607
ε∞ 1.999200 1.994795 1.924330 0.000686 0.000251 -0.004520
F1 0.15552 0.12890 0.01503
F2 0.47202 -0.36037 -0.03091
F3 0.03825 -0.08373 0.03962
F4 -0.02738 0.02073 -0.05471
F5 0.00930 0.08903 0.02254
F6 0.00933 0.03161 -0.03101
F7 -0.05465 -0.04077 0.03030
F8 0.08368 0.03452 -0.02143
F9 -0.12280 0.10947 0.05886
F10 -0.04946 0.02626 0.04245
F11 0.12934 -0.14367 -0.09258
F12 -0.13732 -0.16154 0.01269
F13 -0.03442 -0.00044 -0.07196
F14 0.44323 0.34281 0.03048
F15 -0.06040 0.01255 -0.00481
F16 -0.05982 -0.00249 -0.00671
F17 0.46437 -0.34101 -0.03887
F18 -0.07751 -0.08273 0.04421
F19 0.12120 0.15746 -0.00580
F20 -0.00832 0.00760 0.08613
F21 0.04591 0.00638 -0.05369
F22 -0.07882 -0.07136 -0.00297
F23 -0.08728 -0.04490 -0.01810
F24 -0.26101 0.21882 0.01806
F25 0.24032 -0.20555 0.04551
F26 0.13523 0.12385 0.08691
F27 -0.12604 -0.12715 0.10557
F28 0.35826 0.29622 0.14274
F29 -0.09089 0.11657 0.05352
F30 -0.00319 -0.09591 0.00854
F31 0.04306 -0.09774 0.04702
F32 -0.16270 -0.11410 0.02186
Si1 -0.77269 0.02129 0.00237
Si2 -0.66730 0.10570 -0.19182
Sc1 0.11948 0.23469 0.09043
Sc2 0.20767 -0.09652 -0.09269
Sc3 -0.22386 0.00589 -0.00028
As1 0.02776 0.01826 0.04422
As2 -0.01059 -0.02703 -0.12614
As3 0.01245 -0.01163 -0.20453

strain xy -2%
stress 0.3515 -0.4804 0.0805 0.0133 -0.1320 -1.5635
ε∞ 1.999949 1.994717 1.924790 0.001121 -0.000840 -0.016706
F1 -0.15696 -0.13996 -0.01443
F2 -0.43328 0.33465 0.02764
F3 -0.03405 0.08486 -0.03490
F4 0.02801 -0.02570 0.04969
F5 -0.01160 -0.08939 -0.02726
F6 -0.01154 -0.03244 0.03160
F7 0.06270 0.04945 -0.03736
F8 -0.08351 -0.03806 0.02387
F9 0.11246 -0.10570 -0.05309
F10 0.04914 -0.02703 -0.04178
F11 -0.11761 0.14125 0.08449
F12 0.14027 0.17673 -0.01276
F13 0.02738 0.00596 0.06574
F14 -0.48334 -0.37063 -0.03376
F15 0.05991 -0.01387 0.00568
F16 0.06018 0.00152 0.00576
F17 -0.42694 0.31791 0.03567
F18 0.07515 0.08474 -0.04383
F19 -0.13287 -0.17365 0.00580
F20 0.01176 -0.01303 -0.07866
F21 -0.04454 -0.00790 0.04927
F22 0.09520 0.08082 0.00605
F23 0.08833 0.04971 0.02054
F24 0.23830 -0.21017 -0.01651
F25 -0.21851 0.19799 -0.04105
F26 -0.13402 -0.13218 -0.09431
F27 0.12677 0.13553 -0.11341
F28 -0.38448 -0.31593 -0.15628
F29 0.08659 -0.11686 -0.04645
F30 0.00718 0.09721 -0.01273
F31 -0.03987 0.09960 -0.04188
F32 0.16404 0.12523 -0.02048
Si1 0.77393 0.03179 0.00505
Si2 0.65724 -0.06497 0.20851
Sc1 -0.13079 -0.22164 -0.09034
Sc2 -0.21220 0.07245 0.09535
Sc3 0.21957 -0.00696 0.00364
As1 -0.02620 -0.01779 -0.04101
As2 0.00927 0.02735 0.12091
As3 -0.01106 0.00911 0.20703
```

For the strain xx, ε∞ xx has the slope (2.002924 − 1.996072)/0.02 = 0.3426. The slope of the inverse is −ε∞⁻¹ (slope) ε∞⁻¹. Here and for the indices, ε∞ is the unstrained one of the permittivity's run, from a mesh of 3×3×2, whose xx, yy, zz, yz, xz and xy are 1.9994, 1.9945, 1.9244, 0.0009, -0.0003, -0.0106. With the light's pairs xx, yy, zz, yz, xz and xy as rows and the strains as columns, and averaged over the symmetry, p with the atoms held is:

```
-0.086   0.077   0.078  -0.011   0.002   0.004
 0.072  -0.099   0.089   0.002   0.002  -0.001
 0.056   0.072  -0.057  -0.004   0.000   0.003
-0.009   0.004   0.004  -0.074  -0.014   0.003
-0.001   0.001  -0.006  -0.015  -0.080  -0.007
 0.002  -0.002   0.003   0.004  -0.008  -0.076
```

The strain's forces shift the atoms by the inverse of the force constants times those forces, and the Raman tensors turn the shifts into a further change of ε∞, 4π/V times their product. That adds:

```
 0.239   0.133   0.173   0.008   0.005  -0.013
 0.144   0.279   0.164   0.011   0.000  -0.001
 0.195   0.184   0.346   0.013  -0.003  -0.004
 0.010  -0.007   0.010   0.064   0.014   0.000
 0.009  -0.011   0.007   0.015   0.060   0.001
 0.010   0.007  -0.003  -0.002   0.001   0.060
```

So the whole tensor is:

```
 0.153   0.210   0.250  -0.003   0.007  -0.009
 0.216   0.180   0.253   0.013   0.002  -0.002
 0.251   0.256   0.289   0.008  -0.003  -0.001
 0.001  -0.003   0.015  -0.010   0.000   0.003
 0.008  -0.010   0.001   0.000  -0.021  -0.006
 0.012   0.005   0.000   0.002  -0.007  -0.017
```

The strain yy was repeated from a mesh of 4×4×3, which returned these values of ε∞ for its two senses:

```
1.996404 1.998672 1.921843 0.000783 -0.000298 -0.010480
2.002595 1.990833 1.927183 0.001064 -0.000228 -0.010645
```

Its largest entry is p₃₃ = 0.289. The tests of the frequencies move the ions' part by up to 0.0003, and the Raman tensors' error by up to 0.0049. That repeat moves its column by up to 0.0000. In quadrature, and rounded up, that is ±0.005. The cutoff and the size of the strains weren't tested.

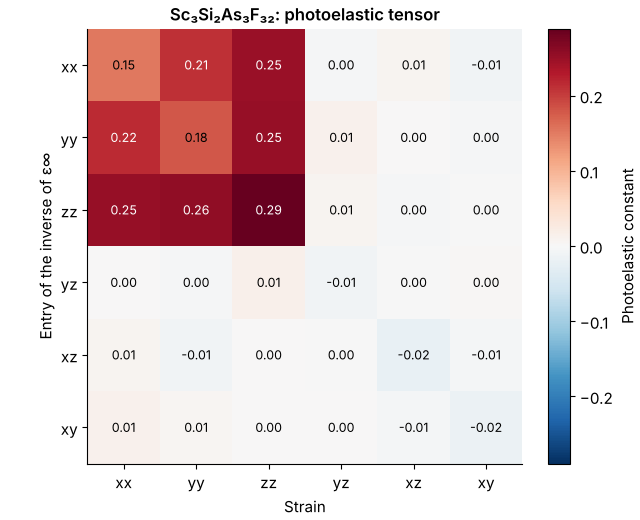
The photoelastic constants of polymorph S1 of Sc3Si2As3F32, with the atoms free: the change of each entry of the inverse of ε∞ for each strain.

The same stresses and forces give the elastic constants in GPa, with the atoms free:

```
57.7  25.6  11.7   0.8   1.9  -4.7
25.6  57.2   8.6  -2.5   0.0   9.9
11.7   8.6  24.1  -2.6  -0.2   0.1
 0.8  -2.5  -2.6   8.6  -0.1   0.8
 1.9   0.0  -0.2  -0.1   7.7   0.7
-4.7   9.9   0.1   0.8   0.7  12.9
```

Their inverse gives the strains for a pressure of 1 GPa as -0.2799, -1.3118, -3.7296, -1.6014, -0.1434, 1.0494%. Through p, ε∞ then changes by 0.05026, 0.05023 and 0.05551 along x, y and z, and over 2n that is 0.01777, 0.01778 and 0.02001 in the index for each GPa.

Sound bends light in proportion to n⁶p²/ρv³. The density ρ is 3015 kg/m³, and the speed v of a compression along each axis, taken as √(C/ρ) with that axis's own constant, is 4375, 4356 and 2826 m/s. With the light's polarisation as rows and the sound's direction as columns, the figures in 10⁻¹⁵ s³/kg are:

```
0.74  1.42  7.36
1.47  1.03  7.45
1.78  1.87  8.77
```

That leaves out the coupling to shear waves along an axis of low symmetry.

The error bars are numerical, and rounded up. They leave out the functional's own error, which is usually the larger, and all effects of temperature.

These are this log's own runs. The modes and the unstrained crystal's tensors are from those of the earlier logs, whose wall times name their builds.

```
Our DFT code, r²SCAN+rVV10, the stress and forces of a strained cell: 40 atoms (P1 at rest), 4×4×3 k-points, 500 eV, 15 s (median of 12 runs) on one NVIDIA H100 GPU
Our DFT code, r²SCAN, ε∞ of a strained cell: 40 atoms (P1 at rest), 3×3×2 k-points, 500 eV, 50 s (median of 12 runs) on one NVIDIA H100 GPU; the unmoved cell's ε∞ took 5 s, but in a newer build
Our DFT code, r²SCAN, ε∞ of a strained cell, from a finer mesh: 40 atoms (P1 at rest), 4×4×3 k-points, 500 eV, 117 s (median of 2 runs) on one NVIDIA H100 GPU
```
